# Thermoelectric transport: Be3V3Cu2IO12, polymorph S1

The bands are VASP's, in r²SCAN, with a Hubbard U where the polymorph has one.

The nominal charges in Be3V3Cu2IO12 are Be +2, V +5, Cu +2, I -1 and O -2.

## Thermoelectric transport in Be3V3Cu2IO12 (S1)

The values are those of state S1, which stands for the polymorph. The bands, and any rates of scattering, are those of the calculation of the carriers.

### From the bands alone

The Seebeck coefficient S is the mean entropy that a carrier takes with it, over its charge. It depends on how the time between collisions changes with energy, and not on its size, so with few carriers, all of one kind, the bands nearly settle it. Rigid bands are filled to each doping. Two simple models show how much it hangs on the scattering: one time for all carriers, and a rate in proportion to the density of states, as sound waves give. σ/τ is the conductivity for each second of that one time. A mean S is tr(σS)/tr σ, in which each direction counts by its conductivity, so off-diagonal terms can put it outside the three entries shown. The second model's rate can turn the sign of S, which is that model's doing and no prediction. Where heat excites about as many carriers as the doping gives, electrons and holes cancel in S, which then hangs on the gap and on the ratio of their times.

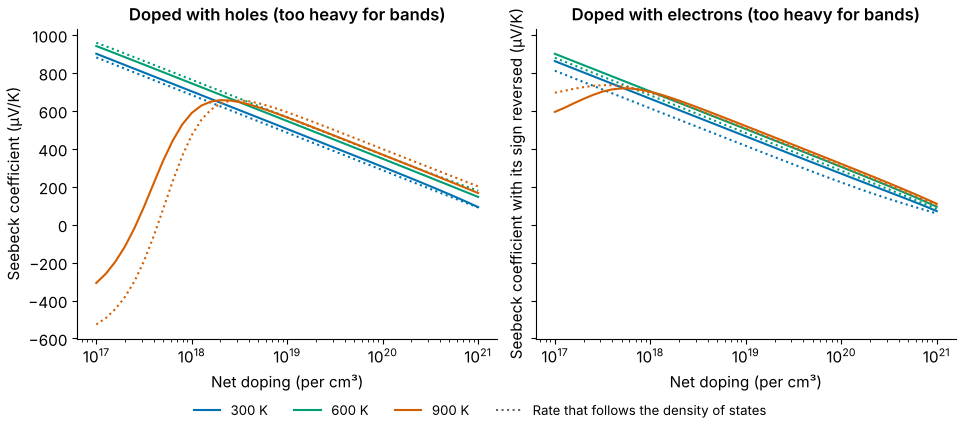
The Seebeck coefficient of Be3V3Cu2IO12 (S1) from its bands alone, for grains side by side. Solid lines give every carrier the same time between collisions, and dotted ones a rate of scattering in proportion to the density of states. Where the carriers are too heavy for bands, the values are only formal.

With holes, which are too heavy for band transport, so that these are formal values, BoltzTraP2's sums give the following, with S in μV/K:

| T (K) | Net doping per cm³ | Fermi level into the band (eV) | S xx | S yy | S zz | Mean S | Mean S in the second model | σ/τ (S/(m s)) |
| --- | --- | --- | --- | --- | --- | --- | --- | --- |
| 300 | 10¹⁷ | −0.238 | +901 | +901 | +903 | +901 | +882 | 1.13×10¹⁴ |
| 300 | 3×10¹⁷ | −0.210 | +806 | +806 | +808 | +807 | +787 | 3.38×10¹⁴ |
| 300 | 10¹⁸ | −0.178 | +703 | +703 | +704 | +703 | +684 | 1.13×10¹⁵ |
| 300 | 3×10¹⁸ | −0.150 | +608 | +608 | +609 | +608 | +589 | 3.37×10¹⁵ |
| 300 | 10¹⁹ | −0.119 | +504 | +504 | +506 | +504 | +485 | 1.12×10¹⁶ |
| 300 | 3×10¹⁹ | −0.090 | +409 | +409 | +411 | +410 | +391 | 3.34×10¹⁶ |
| 300 | 10²⁰ | −0.058 | +305 | +305 | +305 | +305 | +287 | 1.09×10¹⁷ |
| 300 | 3×10²⁰ | −0.028 | +207 | +207 | +207 | +207 | +193 | 3.06×10¹⁷ |
| 300 | 10²¹ | +0.011 | +95 | +95 | +87 | +93 | +91 | 7.95×10¹⁷ |
| 600 | 10¹⁷ | −0.512 | +947 | +947 | +927 | +942 | +959 | 6.12×10¹³ |
| 600 | 3×10¹⁷ | −0.455 | +854 | +854 | +833 | +848 | +868 | 1.84×10¹⁴ |
| 600 | 10¹⁸ | −0.393 | +750 | +750 | +729 | +745 | +764 | 6.12×10¹⁴ |
| 600 | 3×10¹⁸ | −0.336 | +655 | +655 | +635 | +650 | +670 | 1.83×10¹⁵ |
| 600 | 10¹⁹ | −0.274 | +552 | +552 | +531 | +546 | +566 | 6.10×10¹⁵ |
| 600 | 3×10¹⁹ | −0.217 | +457 | +457 | +436 | +452 | +471 | 1.82×10¹⁶ |
| 600 | 10²⁰ | −0.153 | +353 | +353 | +331 | +348 | +368 | 5.99×10¹⁶ |
| 600 | 3×10²⁰ | −0.094 | +258 | +258 | +234 | +252 | +276 | 1.72×10¹⁷ |
| 600 | 10²¹ | −0.021 | +154 | +154 | +123 | +146 | +180 | 4.94×10¹⁷ |
| 900 | 10¹⁷ | −0.726 | −356 | −356 | −49 | −307 | −526 | 3.23×10¹⁴ |
| 900 | 3×10¹⁷ | −0.688 | +14 | +14 | +310 | +68 | −218 | 3.05×10¹⁴ |
| 900 | 10¹⁸ | −0.612 | +573 | +573 | +649 | +589 | +472 | 5.11×10¹⁴ |
| 900 | 3×10¹⁸ | −0.528 | +651 | +651 | +642 | +649 | +656 | 1.36×10¹⁵ |
| 900 | 10¹⁹ | −0.435 | +570 | +570 | +550 | +566 | +593 | 4.47×10¹⁵ |
| 900 | 3×10¹⁹ | −0.350 | +478 | +478 | +456 | +473 | +502 | 1.33×10¹⁶ |
| 900 | 10²⁰ | −0.255 | +374 | +374 | +352 | +369 | +399 | 4.40×10¹⁶ |
| 900 | 3×10²⁰ | −0.167 | +279 | +279 | +255 | +273 | +305 | 1.28×10¹⁷ |
| 900 | 10²¹ | −0.061 | +172 | +172 | +147 | +167 | +202 | 3.84×10¹⁷ |

With four different tenths of the k-points left out of the fit, the mean S at 300 K and 10¹⁹ holes per cm³ is +504.3, +504.3, +504.4 and +504.1.

With electrons, which are too heavy for band transport, so that these are formal values, BoltzTraP2's sums give the following, with S in μV/K:

| T (K) | Net doping per cm³ | Fermi level into the band (eV) | S xx | S yy | S zz | Mean S | Mean S in the second model | σ/τ (S/(m s)) |
| --- | --- | --- | --- | --- | --- | --- | --- | --- |
| 300 | 10¹⁷ | −0.205 | −871 | −871 | −827 | −862 | −812 | 4.13×10¹⁴ |
| 300 | 3×10¹⁷ | −0.177 | −776 | −776 | −733 | −768 | −717 | 1.24×10¹⁵ |
| 300 | 10¹⁸ | −0.146 | −672 | −672 | −629 | −664 | −613 | 4.13×10¹⁵ |
| 300 | 3×10¹⁸ | −0.117 | −578 | −578 | −534 | −569 | −519 | 1.24×10¹⁶ |
| 300 | 10¹⁹ | −0.086 | −474 | −474 | −430 | −466 | −416 | 4.12×10¹⁶ |
| 300 | 3×10¹⁹ | −0.057 | −380 | −380 | −336 | −371 | −322 | 1.22×10¹⁷ |
| 300 | 10²⁰ | −0.024 | −277 | −277 | −232 | −269 | −223 | 3.96×10¹⁷ |
| 300 | 3×10²⁰ | +0.009 | −185 | −185 | −136 | −176 | −139 | 1.10×10¹⁸ |
| 300 | 10²¹ | +0.058 | −79 | −79 | −18 | −72 | −59 | 2.83×10¹⁸ |
| 600 | 10¹⁷ | −0.466 | −906 | −906 | −869 | −901 | −880 | 2.42×10¹⁴ |
| 600 | 3×10¹⁷ | −0.409 | −812 | −812 | −774 | −806 | −786 | 7.25×10¹⁴ |
| 600 | 10¹⁸ | −0.347 | −708 | −708 | −671 | −703 | −682 | 2.42×10¹⁵ |
| 600 | 3×10¹⁸ | −0.290 | −613 | −613 | −576 | −608 | −587 | 7.25×10¹⁵ |
| 600 | 10¹⁹ | −0.228 | −510 | −510 | −472 | −504 | −483 | 2.41×10¹⁶ |
| 600 | 3×10¹⁹ | −0.170 | −415 | −415 | −377 | −409 | −389 | 7.19×10¹⁶ |
| 600 | 10²⁰ | −0.106 | −310 | −310 | −272 | −305 | −285 | 2.35×10¹⁷ |
| 600 | 3×10²⁰ | −0.045 | −213 | −213 | −174 | −208 | −190 | 6.62×10¹⁷ |
| 600 | 10²¹ | +0.033 | −99 | −99 | −58 | −94 | −82 | 1.76×10¹⁸ |
| 900 | 10¹⁷ | −0.673 | −623 | −623 | −422 | −595 | −696 | 4.38×10¹⁴ |
| 900 | 3×10¹⁷ | −0.635 | −713 | −713 | −601 | −698 | −735 | 6.50×10¹⁴ |
| 900 | 10¹⁸ | −0.559 | −706 | −706 | −665 | −701 | −696 | 1.66×10¹⁵ |
| 900 | 3×10¹⁸ | −0.476 | −626 | −626 | −596 | −622 | −610 | 4.80×10¹⁵ |
| 900 | 10¹⁹ | −0.382 | −524 | −524 | −495 | −520 | −508 | 1.59×10¹⁶ |
| 900 | 3×10¹⁹ | −0.297 | −429 | −429 | −400 | −425 | −413 | 4.75×10¹⁶ |
| 900 | 10²⁰ | −0.202 | −324 | −324 | −296 | −321 | −308 | 1.55×10¹⁷ |
| 900 | 3×10²⁰ | −0.112 | −227 | −227 | −198 | −224 | −212 | 4.41×10¹⁷ |
| 900 | 10²¹ | −0.003 | −113 | −113 | −84 | −110 | −100 | 1.20×10¹⁸ |

With four different tenths of the k-points left out of the fit, the mean S at 300 K and 10¹⁹ electrons per cm³ is −465.9, −465.7, −465.8 and −465.5.

### Limits

The error bar on a Seebeck coefficient from the bands alone is its largest change when a tenth of the k-points is left out of the fit. That covers the sampling alone, and not the functional or the model. Spin–orbit coupling is left out of S1, though heavy elements make up much of a band edge in the run that relaxed the cell, so that side's mass is uncertain. U − J is 3.4 eV on Cu d, as fixed by matching HSE06's moment in this compound. The moments were started opposed, as in the lowest of the calculated orders, and the cell ended with 0.0 μB. That state is kept at every temperature. Any open shell's filling is the one in which the run settled, and wasn't compared with others. No power factor is given. Moments that heat has disordered would scatter the carriers and change their bands, which this calculation leaves out. The holes are so heavy that they may hop, and the Seebeck coefficient of a band then doesn't apply. The electrons are so heavy that they may hop, and the Seebeck coefficient of a band then doesn't apply. The bands are taken as rigid, and as they are at 0 K. Whether the crystal can be doped so far, or survives these temperatures, isn't decided here.
